# NMR shieldings and shifts: PoPtO3, polymorph S1

The nominal charges in PoPtO3 are Po +2, Pt +4 and O -2.

A magnetic field drives currents in the electrons, whose own field at a nucleus is −σB. The shielding tensor σ has principal values σ₁₁ ≤ σ₂₂ ≤ σ₃₃. Their mean is the isotropic shielding, which places a line under fast spinning. The span σ₃₃ − σ₁₁ and the skew, 3(mean − σ₂₂)/span, give the shape of a powder's line at rest. A spectrum shows shifts and not shieldings, δ = σ(reference) − σ, so each reference here is calculated too.

VASP finds the currents by linear response with gauge-including projectors (GIPAW), at a cutoff of 600 eV and with scalar relativity. It has that response neither for hybrids nor with the kinetic-energy density, so the functional is r²SCAN-L, the form of r²SCAN that takes the density's Laplacian in its place, on the structures as r²SCAN+rVV10 relaxed them. Its gaps are too narrow, which tends to stretch the differences between sites. The k-meshes are moved off Γ, which makes them converge faster, and each crystal is run on two. Their difference is the error bar, which leaves out the functional's error, vibrations and spin–orbit coupling. That last omission matters at and beside Pt, Po.

VASP lists each atom's tensor without and with the field of the sample's own magnetisation. The first is used here, and that field is added for a sphere from the valence electrons' susceptibility, since spherical cores add nothing to another nucleus's isotropic shielding. VASP has two approximations to that susceptibility, and this is the one called vGv, whereas its own second column takes pGv. The tensors are then averaged over the crystal's symmetry, of which VASP may use only a part.

Polymorph S1 has the space group Pnma and 20 atoms in its cell. Taken as metals: Pt3O4, Pt.

For reference, PoO2, Pt3O4 and Pt are relaxed in the same way and put through the same calculation. They made up the lowest mixture of competing phases at 0 K in the learned potential of the structure search. DFT may favour another mixture, so a sample that split could hold other phases, with other spectra.

## PoPtO3, polymorph S1

Within 0.02 Å its space group is Pnma, and its cell of 20 atoms has these vectors in Å, which fix x, y and z: a₁ = (-4.5878, 0.0000, 0.0000); a₂ = (0.0000, -6.3352, 0.0000); a₃ = (-0.0004, 0.0000, 9.8902). Each atom's number in VASP's tables for this cell (a supercell has its own), its site and its fractional coordinates are:

```
  1 O1    0.34763 0.00000 0.60158
  2 O1    0.15232 0.00000 0.10159
  3 O1    0.65229 0.50000 0.39841
  4 O1    0.84775 0.50000 0.89842
  5 O2    0.76295 0.74006 0.66139
  6 O2    0.73705 0.25992 0.16144
  7 O2    0.23698 0.24004 0.33856
  8 O2    0.26300 0.75994 0.83854
  9 O2    0.23698 0.75996 0.33856
 10 O2    0.26300 0.24006 0.83854
 11 O2    0.76295 0.25994 0.66139
 12 O2    0.73705 0.74008 0.16144
 13 Pt1   0.00006 0.75001 0.99999
 14 Pt1   0.49992 0.24999 0.49996
 15 Pt1   0.00006 0.24999 0.99999
 16 Pt1   0.49992 0.75001 0.49996
 17 Po1   0.91985 0.00000 0.29470
 18 Po1   0.07981 0.50000 0.70524
 19 Po1   0.57989 0.00000 0.79466
 20 Po1   0.42025 0.50000 0.20524
```

| Site | Atoms in the cell | Neighbours (within 1.2 times either atom's nearest, as they are or scaled by covalent radii, with no atom but hydrogen between; a cation among anions lists only those) |
| --- | --- | --- |
| O1 | 4 | 2 Pt at 2.00 Å; 1 Po at 2.19 Å |
| O2 | 8 | 1 Pt at 2.00 Å; 2 Po at 2.15–2.27 Å |
| Pt1 | 4 | 4 O at 2.00 Å |
| Po1 | 4 | 5 O at 2.15–2.27 Å |

The main mesh makes the crystal repeat after at least 27.5 Å, with 90 k-points. On it r²SCAN-L's least direct gap is 1.62 eV. VASP's susceptibility, in 10⁻⁶ cm³ per mole of cells, and its tensors, in ppm, are:

```
Approximate magnetic susceptibility, vGv (10^-6 cm^3/mole)
     1       -165.016733          0.000000          0.381216
     2          0.000000       -185.908714          0.000000
     3          0.908181          0.000000       -191.468213

CSA tensor (J. Mason, Solid State Nucl. Magn. Reson. 2, 285 (1993))
  for chemical shielding  (including the isotropic core contribution)
  BDIR labels direction of applied magnetic field (i.e. B0)
  For BDIR==1, B0 along x-axis, etc.
  Induced field listed along cartesian directions for each BDIR
 ------------------------------------------------------------------------------------------
                 EXCLUDING G=0 CONTRIBUTION              INCLUDING G=0 CONTRIBUTION
 ------------------------------------------------------------------------------------------
  ion  BDIR            X           Y           Z                X           Y           Z
          (   iso_shield        span        skew ) (   iso_shield        span        skew )
 ------------------------------------------------------------------------------------------
    1     1     186.9375      0.0000   -144.7795         196.6591      0.0000   -144.7971
          2       0.0000     14.0232      0.0000           0.0000     24.8085      0.0000
          3    -121.1234      0.0000    280.5474        -121.1628      0.0000    291.7014
          (     160.5027    360.6689      0.5632 ) (     171.0563    360.5877      0.5665 )
    2     1     186.7502      0.0000    144.6972         196.4718      0.0000    144.6796
          2       0.0000     13.7926      0.0000           0.0000     24.5779      0.0000
          3     121.0532      0.0000    280.3426         121.0138      0.0000    291.4966
          (     160.2951    360.6286      0.5625 ) (     170.8488    360.4937      0.5655 )
    3     1     186.4723      0.0000   -144.5955         196.1940      0.0000   -144.6131
          2       0.0000     13.8677      0.0000           0.0000     24.6530      0.0000
          3    -121.0659      0.0000    280.5413        -121.1053      0.0000    291.6953
          (     160.2938    360.5513      0.5633 ) (     170.8474    360.4713      0.5666 )
    4     1     186.4527      0.0000    144.5569         196.1743      0.0000    144.5393
          2       0.0000     13.7757      0.0000           0.0000     24.5610      0.0000
          3     121.0463      0.0000    280.5366         121.0069      0.0000    291.6906
          (     160.2550    360.6062      0.5628 ) (     170.8086    360.4726      0.5657 )
    5     1     134.8275     -2.2208     38.7431         144.5491     -2.2208     38.7255
          2     -37.8969    257.0046    -24.0427         -37.8969    267.7899    -24.0427
          3     122.1844    -92.0833     44.4397         122.1450    -92.0833     55.5937
          (     145.4240    292.8438     -0.1626 ) (     155.9776    292.7150     -0.1578 )
    6     1     134.9932     -2.2171    -38.7246         144.7148     -2.2171    -38.7423
          2     -37.9222    257.0953     24.0485         -37.9222    267.8806     24.0485
          3    -122.0926     92.1306     44.6069        -122.1320     92.1306     55.7609
          (     145.5651    292.7551     -0.1622 ) (     156.1188    292.6830     -0.1578 )
    7     1     134.4836      2.2335     38.8468         144.2052      2.2335     38.8292
          2      38.1296    257.0425     24.0610          38.1296    267.8278     24.0610
          3     122.5155     92.1618     44.0245         122.4761     92.1618     55.1785
          (     145.1835    293.4970     -0.1621 ) (     155.7372    293.3686     -0.1573 )
    8     1     134.7182      2.2872    -38.7622         144.4398      2.2872    -38.7798
          2      38.1132    257.0848    -23.9193          38.1132    267.8701    -23.9193
          3    -122.3056    -92.0748     44.2664        -122.3450    -92.0748     55.4204
          (     145.3565    293.1044     -0.1619 ) (     155.9101    293.0324     -0.1575 )
    9     1     134.4836     -2.2335     38.8468         144.2052     -2.2335     38.8292
          2     -38.1296    257.0425    -24.0610         -38.1296    267.8278    -24.0610
          3     122.5155    -92.1618     44.0245         122.4761    -92.1618     55.1785
          (     145.1835    293.4970     -0.1621 ) (     155.7372    293.3686     -0.1573 )
   10     1     134.7182     -2.2872    -38.7622         144.4398     -2.2872    -38.7798
          2     -38.1132    257.0848     23.9193         -38.1132    267.8701     23.9193
          3    -122.3056     92.0748     44.2664        -122.3450     92.0748     55.4204
          (     145.3565    293.1044     -0.1619 ) (     155.9101    293.0324     -0.1575 )
   11     1     134.8275      2.2208     38.7431         144.5491      2.2208     38.7255
          2      37.8969    257.0046     24.0427          37.8969    267.7899     24.0427
          3     122.1844     92.0833     44.4397         122.1450     92.0833     55.5937
          (     145.4240    292.8438     -0.1626 ) (     155.9776    292.7150     -0.1578 )
   12     1     134.9932      2.2171    -38.7246         144.7148      2.2171    -38.7423
          2      37.9222    257.0953    -24.0485          37.9222    267.8806    -24.0485
          3    -122.0926    -92.1306     44.6069        -122.1320    -92.1306     55.7609
          (     145.5651    292.7551     -0.1622 ) (     156.1188    292.6830     -0.1578 )
   13     1   -2685.5099   2241.9297   2190.5858       -2675.7883   2241.9297   2190.5682
          2    1981.0197  -1594.5762  -2238.6194        1981.0197  -1583.7909  -2238.6194
          3    2488.8461  -1924.9777     14.4381        2488.8067  -1924.9777     25.5921
          (   -1421.8827   7629.1482     -0.5672 ) (   -1411.3290   7629.7376     -0.5670 )
   14     1   -2684.2022   2242.1272  -2189.3916       -2674.4806   2242.1272  -2189.4092
          2    1980.2363  -1594.2272   2237.2335        1980.2363  -1583.4419   2237.2335
          3   -2488.1154   1924.5944     12.7369       -2488.1548   1924.5944     23.8909
          (   -1421.8975   7625.3153     -0.5677 ) (   -1411.3439   7625.9704     -0.5675 )
   15     1   -2685.5099  -2241.9297   2190.5858       -2675.7883  -2241.9297   2190.5682
          2   -1981.0197  -1594.5762   2238.6194       -1981.0197  -1583.7909   2238.6194
          3    2488.8461   1924.9777     14.4381        2488.8067   1924.9777     25.5921
          (   -1421.8827   7629.1482     -0.5672 ) (   -1411.3290   7629.7376     -0.5670 )
   16     1   -2684.2022  -2242.1272  -2189.3916       -2674.4806  -2242.1272  -2189.4092
          2   -1980.2363  -1594.2272  -2237.2335       -1980.2363  -1583.4419  -2237.2335
          3   -2488.1154  -1924.5944     12.7369       -2488.1548  -1924.5944     23.8909
          (   -1421.8975   7625.3153     -0.5677 ) (   -1411.3439   7625.9704     -0.5675 )
   17     1    2947.1209      0.0000    493.0413        2956.8425      0.0000    493.0237
          2       0.0000   2454.6196      0.0000           0.0000   2465.4049      0.0000
          3     846.4208      0.0000   3868.0721         846.3814      0.0000   3879.2260
          (    3089.9375   1765.7361      0.8412 ) (    3100.4911   1765.7710      0.8420 )
   18     1    2946.1610      0.0000    492.0434        2955.8826      0.0000    492.0258
          2       0.0000   2453.1927      0.0000           0.0000   2463.9780      0.0000
          3     847.0587      0.0000   3870.1397         847.0193      0.0000   3881.2937
          (    3089.8311   1768.4272      0.8400 ) (    3100.3847   1768.4632      0.8408 )
   19     1    2948.6868      0.0000   -493.1146        2958.4084      0.0000   -493.1322
          2       0.0000   2455.9262      0.0000           0.0000   2466.7116      0.0000
          3    -847.2378      0.0000   3869.8796        -847.2772      0.0000   3881.0336
          (    3091.4975   1766.5514      0.8413 ) (    3102.0512   1766.6332      0.8422 )
   20     1    2943.8298      0.0000   -491.8348        2953.5515      0.0000   -491.8524
          2       0.0000   2451.0345      0.0000           0.0000   2461.8198      0.0000
          3    -847.6429      0.0000   3870.8537        -847.6823      0.0000   3882.0077
          (    3088.5727   1770.7970      0.8398 ) (    3099.1263   1770.8807      0.8407 )
```

The susceptibility's mean is -180.8. For a cell of 287.5 Å³ that is -1.044×10⁻⁶ by volume, so the sample's own field adds −(8π/3) × (-1.044) = 8.75 ppm. Atom 1's tensor without that term has the diagonal 186.94, 14.02, 280.55, whose mean is 160.50. With the term, and averaged over like atoms, O1 has 169.09 ppm. Like atoms differ by at most 2.92 ppm before they are averaged.

| Site | σ₁₁ | σ₂₂ | σ₃₃ | Isotropic |
| --- | --- | --- | --- | --- |
| O1 | 22.9 | 101.1 | 383.3 | 169.1 |
| O2 | -0.1 | 169.6 | 292.9 | 154.1 |
| Pt1 | -5948.2 | 29.3 | 1679.5 | -1413.1 |
| Po1 | 2462.7 | 2602.9 | 4230.6 | 3098.7 |

The coarser mesh makes the crystal repeat after at least 19 Å, with 30 k-points. On it r²SCAN-L's least direct gap is 1.87 eV. VASP's susceptibility, in 10⁻⁶ cm³ per mole of cells, and its tensors, in ppm, are:

```
Approximate magnetic susceptibility, vGv (10^-6 cm^3/mole)
     1       -172.283021          0.000000         -0.198010
     2          0.000000       -196.778121          0.000000
     3          0.607453          0.000000       -172.585954

CSA tensor (J. Mason, Solid State Nucl. Magn. Reson. 2, 285 (1993))
  for chemical shielding  (including the isotropic core contribution)
  BDIR labels direction of applied magnetic field (i.e. B0)
  For BDIR==1, B0 along x-axis, etc.
  Induced field listed along cartesian directions for each BDIR
 ------------------------------------------------------------------------------------------
                 EXCLUDING G=0 CONTRIBUTION              INCLUDING G=0 CONTRIBUTION
 ------------------------------------------------------------------------------------------
  ion  BDIR            X           Y           Z                X           Y           Z
          (   iso_shield        span        skew ) (   iso_shield        span        skew )
 ------------------------------------------------------------------------------------------
    1     1     183.0197      0.0000   -149.2141         193.0023      0.0000   -149.2062
          2       0.0000     21.1081      0.0000           0.0000     32.3989      0.0000
          3    -118.3787      0.0000    286.0219        -118.4062      0.0000    296.1686
          (     163.3832    356.7788      0.6073 ) (     173.8566    355.5913      0.6131 )
    2     1     182.8337      0.0000    149.1194         192.8163      0.0000    149.1273
          2       0.0000     20.9173      0.0000           0.0000     32.2081      0.0000
          3     118.3092      0.0000    285.8964         118.2817      0.0000    296.0431
          (     163.2158    356.7481      0.6067 ) (     173.6892    355.5424      0.6124 )
    3     1     182.5687      0.0000   -148.9503         192.5512      0.0000   -148.9424
          2       0.0000     20.9886      0.0000           0.0000     32.2793      0.0000
          3    -118.3005      0.0000    286.0806        -118.3280      0.0000    296.2273
          (     163.2126    356.6344      0.6072 ) (     173.6859    355.4471      0.6130 )
    4     1     182.5282      0.0000    148.9692         192.5108      0.0000    148.9772
          2       0.0000     20.8512      0.0000           0.0000     32.1420      0.0000
          3     118.2878      0.0000    286.0720         118.2603      0.0000    296.2187
          (     163.1505    356.7560      0.6068 ) (     173.6239    355.5503      0.6125 )
    5     1     136.4348      0.0330     36.5468         146.4174      0.0330     36.5547
          2     -39.5728    256.2718    -25.7651         -39.5728    267.5626    -25.7651
          3     121.2125    -89.5660     49.3488         121.1849    -89.5660     59.4955
          (     147.3518    286.8036     -0.1564 ) (     157.8252    287.7168     -0.1532 )
    6     1     136.6311      0.0209    -36.5040         146.6136      0.0209    -36.4961
          2     -39.5968    256.4043     25.7450         -39.5968    267.6951     25.7450
          3    -121.1052     89.6263     49.5225        -121.1327     89.6263     59.6692
          (     147.5193    286.7171     -0.1560 ) (     157.9926    287.6497     -0.1529 )
    7     1     136.1185     -0.0307     36.6471         146.1011     -0.0307     36.6550
          2      39.8306    256.3191     25.7575          39.8306    267.6099     25.7575
          3     121.5166     89.6402     48.9287         121.4890     89.6402     59.0754
          (     147.1221    287.4380     -0.1560 ) (     157.5955    288.3513     -0.1528 )
    8     1     136.3618      0.0051    -36.5346         146.3444      0.0051    -36.5267
          2      39.7746    256.3701    -25.6718          39.7746    267.6609    -25.6718
          3    -121.3303    -89.5462     49.1595        -121.3578    -89.5462     59.3062
          (     147.2971    287.0650     -0.1559 ) (     157.7705    287.9980     -0.1528 )
    9     1     136.1185      0.0307     36.6471         146.1011      0.0307     36.6550
          2     -39.8306    256.3191    -25.7575         -39.8306    267.6099    -25.7575
          3     121.5166    -89.6402     48.9287         121.4890    -89.6402     59.0754
          (     147.1221    287.4380     -0.1560 ) (     157.5955    288.3513     -0.1528 )
   10     1     136.3618     -0.0051    -36.5346         146.3444     -0.0051    -36.5267
          2     -39.7746    256.3701     25.6718         -39.7746    267.6609     25.6718
          3    -121.3303     89.5462     49.1595        -121.3578     89.5462     59.3062
          (     147.2971    287.0650     -0.1559 ) (     157.7705    287.9980     -0.1528 )
   11     1     136.4348     -0.0330     36.5468         146.4174     -0.0330     36.5547
          2      39.5728    256.2718     25.7651          39.5728    267.5626     25.7651
          3     121.2125     89.5660     49.3488         121.1849     89.5660     59.4955
          (     147.3518    286.8036     -0.1564 ) (     157.8252    287.7168     -0.1532 )
   12     1     136.6311     -0.0209    -36.5040         146.6136     -0.0209    -36.4961
          2      39.5968    256.4043    -25.7450          39.5968    267.6951    -25.7450
          3    -121.1052    -89.6263     49.5225        -121.1327    -89.6263     59.6692
          (     147.5193    286.7171     -0.1560 ) (     157.9926    287.6497     -0.1529 )
   13     1   -2596.2900   2271.9166   2331.5845       -2586.3074   2271.9166   2331.5924
          2    1969.5736  -1590.3893  -2224.1292        1969.5736  -1579.0985  -2224.1292
          3    2474.7373  -1856.5614     27.3753        2474.7098  -1856.5614     37.5221
          (   -1386.4346   7635.0043     -0.5765 ) (   -1375.9613   7634.8295     -0.5766 )
   14     1   -2595.9548   2272.6669  -2330.5811       -2585.9722   2272.6669  -2330.5732
          2    1969.1779  -1590.0587   2222.9818        1969.1779  -1578.7679   2222.9818
          3   -2474.2370   1855.8246     25.6908       -2474.2645   1855.8246     35.8375
          (   -1386.7742   7632.0015     -0.5771 ) (   -1376.3009   7631.8506     -0.5772 )
   15     1   -2596.2900  -2271.9166   2331.5845       -2586.3074  -2271.9166   2331.5924
          2   -1969.5736  -1590.3893   2224.1292       -1969.5736  -1579.0985   2224.1292
          3    2474.7373   1856.5614     27.3753        2474.7098   1856.5614     37.5221
          (   -1386.4346   7635.0043     -0.5765 ) (   -1375.9613   7634.8295     -0.5766 )
   16     1   -2595.9548  -2272.6669  -2330.5811       -2585.9722  -2272.6669  -2330.5732
          2   -1969.1779  -1590.0587  -2222.9818       -1969.1779  -1578.7679  -2222.9818
          3   -2474.2370  -1855.8246     25.6908       -2474.2645  -1855.8246     35.8375
          (   -1386.7742   7632.0015     -0.5771 ) (   -1376.3009   7631.8506     -0.5772 )
   17     1    2987.9176      0.0000    462.9484        2997.9002      0.0000    462.9563
          2       0.0000   2477.6367      0.0000           0.0000   2488.9275      0.0000
          3     859.7858      0.0000   3898.1505         859.7583      0.0000   3908.2972
          (    3121.2349   1768.2283      0.8161 ) (    3131.7083   1767.0406      0.8174 )
   18     1    2987.3034      0.0000    461.9123        2997.2860      0.0000    461.9203
          2       0.0000   2475.8814      0.0000           0.0000   2487.1722      0.0000
          3     860.3209      0.0000   3899.9254         860.2933      0.0000   3910.0721
          (    3121.0367   1771.0355      0.8143 ) (    3131.5101   1769.8479      0.8156 )
   19     1    2989.1468      0.0000   -463.3008        2999.1294      0.0000   -463.2929
          2       0.0000   2478.3083      0.0000           0.0000   2489.5991      0.0000
          3    -860.2226      0.0000   3899.4575        -860.2502      0.0000   3909.6042
          (    3122.3042   1769.1719      0.8159 ) (    3132.7776   1768.0003      0.8173 )
   20     1    2984.4930      0.0000   -462.3798        2994.4756      0.0000   -462.3718
          2       0.0000   2473.4619      0.0000           0.0000   2484.7527      0.0000
          3    -861.0292      0.0000   3900.9655        -861.0567      0.0000   3911.1122
          (    3119.6402   1774.1482      0.8147 ) (    3130.1135   1772.9769      0.8160 )
```

The susceptibility's mean is -180.5. For a cell of 287.5 Å³ that is -1.043×10⁻⁶ by volume, so the sample's own field adds −(8π/3) × (-1.043) = 8.74 ppm. Atom 1's tensor without that term has the diagonal 183.02, 21.11, 286.02, whose mean is 163.38. With the term, and averaged over like atoms, O1 has 171.98 ppm. Like atoms differ by at most 2.66 ppm before they are averaged.

| Site | σ₁₁ | σ₂₂ | σ₃₃ | Isotropic |
| --- | --- | --- | --- | --- |
| O1 | 30.5 | 99.4 | 386.0 | 172.0 |
| O2 | 4.7 | 170.8 | 292.7 | 156.1 |
| Pt1 | -5928.5 | 90.1 | 1704.8 | -1377.9 |
| Po1 | 2485.8 | 2648.2 | 4255.3 | 3129.8 |

| Site | Atoms | Isotropic shielding (ppm) | Span (ppm) | Skew |
| --- | --- | --- | --- | --- |
| O1 | 4 | 169.1 ± 2.9 | 360.5 ± 4.9 | +0.57 |
| O2 | 8 | 154.1 ± 1.9 | 293.0 ± 5.1 | -0.16 |
| Pt1 | 4 | -1413.1 ± 35.3 | 7627.8 ± 5.5 | -0.57 |
| Po1 | 4 | 3098.7 ± 31.1 | 1767.9 ± 1.6 | +0.84 |

## PoO2, a competing phase

Within 0.02 Å its space group is Pbca, and its cell of 24 atoms has these vectors in Å, which fix x, y and z: a₁ = (0.0000, 0.0000, 5.7168); a₂ = (0.0000, 5.7406, 0.0000); a₃ = (-10.8180, 0.0000, 0.0000). Each atom's number in VASP's tables for this cell (a supercell has its own), its site and its fractional coordinates are:

```
  1 O1    0.75035 0.21640 0.27957
  2 O1    0.25035 0.78360 0.72043
  3 O1    0.24870 0.71646 0.22130
  4 O1    0.74870 0.28354 0.77870
  5 O1    0.24870 0.28354 0.72130
  6 O1    0.74870 0.71646 0.27870
  7 O1    0.75035 0.78360 0.77957
  8 O1    0.25035 0.21640 0.22043
  9 O2    0.36556 0.40894 0.95205
 10 O2    0.86556 0.59106 0.04795
 11 O2    0.63514 0.90914 0.54839
 12 O2    0.13514 0.09086 0.45161
 13 O2    0.63514 0.09086 0.04839
 14 O2    0.13514 0.90914 0.95161
 15 O2    0.36556 0.59106 0.45205
 16 O2    0.86556 0.40894 0.54795
 17 Po1   0.46735 0.90477 0.36231
 18 Po1   0.96735 0.09523 0.63769
 19 Po1   0.53220 0.40444 0.13772
 20 Po1   0.03220 0.59556 0.86228
 21 Po1   0.53220 0.59556 0.63772
 22 Po1   0.03220 0.40444 0.36228
 23 Po1   0.46735 0.09523 0.86231
 24 Po1   0.96735 0.90477 0.13769
```

| Site | Atoms in the cell | Neighbours (within 1.2 times either atom's nearest, as they are or scaled by covalent radii, with no atom but hydrogen between; a cation among anions lists only those) |
| --- | --- | --- |
| O1 | 8 | 2 Po at 2.14–2.25 Å |
| O2 | 8 | 3 Po at 2.13–2.39 Å |
| Po1 | 8 | 5 O at 2.13–2.38 Å |

The main mesh makes the crystal repeat after at least 32.5 Å, with 108 k-points. On it r²SCAN-L's least direct gap is 2.85 eV. VASP's susceptibility, in 10⁻⁶ cm³ per mole of cells, and its tensors, in ppm, are:

```
Approximate magnetic susceptibility, vGv (10^-6 cm^3/mole)
     1       -195.296638          0.000000          0.000000
     2          0.000000       -190.546469          0.000000
     3          0.000000          0.000000       -187.384384

CSA tensor (J. Mason, Solid State Nucl. Magn. Reson. 2, 285 (1993))
  for chemical shielding  (including the isotropic core contribution)
  BDIR labels direction of applied magnetic field (i.e. B0)
  For BDIR==1, B0 along x-axis, etc.
  Induced field listed along cartesian directions for each BDIR
 ------------------------------------------------------------------------------------------
                 EXCLUDING G=0 CONTRIBUTION              INCLUDING G=0 CONTRIBUTION
 ------------------------------------------------------------------------------------------
  ion  BDIR            X           Y           Z                X           Y           Z
          (   iso_shield        span        skew ) (   iso_shield        span        skew )
 ------------------------------------------------------------------------------------------
    1     1      42.6767     11.3893     12.8763          51.9719     11.3893     12.8763
          2      12.8456     24.4431     12.7756          12.8456     33.5224     12.7756
          3      22.3466     -8.1498     11.3104          22.3466     -8.1498     20.3277
          (      26.1434     52.3014      0.3417 ) (      35.2740     52.4595      0.3430 )
    2     1      42.6767     11.3893    -12.8763          51.9719     11.3893    -12.8763
          2      12.8456     24.4431    -12.7756          12.8456     33.5224    -12.7756
          3     -22.3466      8.1498     11.3104         -22.3466      8.1498     20.3277
          (      26.1434     52.3014      0.3417 ) (      35.2740     52.4595      0.3430 )
    3     1      42.0586    -11.4469     13.5663          51.3538    -11.4469     13.5663
          2     -11.9772     24.8913    -14.1341         -11.9772     33.9705    -14.1341
          3      22.4370      7.5649     11.5083          22.4370      7.5649     20.5256
          (      26.1527     52.1918      0.3355 ) (      35.2833     52.3463      0.3366 )
    4     1      42.0586    -11.4469    -13.5663          51.3538    -11.4469    -13.5663
          2     -11.9772     24.8913     14.1341         -11.9772     33.9705     14.1341
          3     -22.4370     -7.5649     11.5083         -22.4370     -7.5649     20.5256
          (      26.1527     52.1918      0.3355 ) (      35.2833     52.3463      0.3366 )
    5     1      42.0586     11.4469     13.5663          51.3538     11.4469     13.5663
          2      11.9772     24.8913     14.1341          11.9772     33.9705     14.1341
          3      22.4370     -7.5649     11.5083          22.4370     -7.5649     20.5256
          (      26.1527     52.1918      0.3355 ) (      35.2833     52.3463      0.3366 )
    6     1      42.0586     11.4469    -13.5663          51.3538     11.4469    -13.5663
          2      11.9772     24.8913    -14.1341          11.9772     33.9705    -14.1341
          3     -22.4370      7.5649     11.5083         -22.4370      7.5649     20.5256
          (      26.1527     52.1918      0.3355 ) (      35.2833     52.3463      0.3366 )
    7     1      42.6767    -11.3893     12.8763          51.9719    -11.3893     12.8763
          2     -12.8456     24.4431    -12.7756         -12.8456     33.5224    -12.7756
          3      22.3466      8.1498     11.3104          22.3466      8.1498     20.3277
          (      26.1434     52.3014      0.3417 ) (      35.2740     52.4595      0.3430 )
    8     1      42.6767    -11.3893    -12.8763          51.9719    -11.3893    -12.8763
          2     -12.8456     24.4431     12.7756         -12.8456     33.5224     12.7756
          3     -22.3466     -8.1498     11.3104         -22.3466     -8.1498     20.3277
          (      26.1434     52.3014      0.3417 ) (      35.2740     52.4595      0.3430 )
    9     1      29.4675      4.7871    -24.1515          38.7627      4.7871    -24.1515
          2      29.8361     52.2097     -2.8912          29.8361     61.2889     -2.8912
          3     -19.7512    -17.0125     20.4787         -19.7512    -17.0125     29.4961
          (      34.0520     67.4213      0.1755 ) (      43.1826     67.4162      0.1758 )
   10     1      29.4675      4.7871     24.1515          38.7627      4.7871     24.1515
          2      29.8361     52.2097      2.8912          29.8361     61.2889      2.8912
          3      19.7512     17.0125     20.4787          19.7512     17.0125     29.4961
          (      34.0520     67.4213      0.1755 ) (      43.1826     67.4162      0.1758 )
   11     1      30.0809     -4.9839    -25.7030          39.3760     -4.9839    -25.7030
          2     -29.0703     52.9109      3.1737         -29.0703     61.9901      3.1737
          3     -19.3902     16.9859     20.0077         -19.3902     16.9859     29.0250
          (      34.3331     68.5654      0.1497 ) (      43.4637     68.5646      0.1499 )
   12     1      30.0809     -4.9839     25.7030          39.3760     -4.9839     25.7030
          2     -29.0703     52.9109     -3.1737         -29.0703     61.9901     -3.1737
          3      19.3902    -16.9859     20.0077          19.3902    -16.9859     29.0250
          (      34.3331     68.5654      0.1497 ) (      43.4637     68.5646      0.1499 )
   13     1      30.0809      4.9839    -25.7030          39.3760      4.9839    -25.7030
          2      29.0703     52.9109     -3.1737          29.0703     61.9901     -3.1737
          3     -19.3902    -16.9859     20.0077         -19.3902    -16.9859     29.0250
          (      34.3331     68.5654      0.1497 ) (      43.4637     68.5646      0.1499 )
   14     1      30.0809      4.9839     25.7030          39.3760      4.9839     25.7030
          2      29.0703     52.9109      3.1737          29.0703     61.9901      3.1737
          3      19.3902     16.9859     20.0077          19.3902     16.9859     29.0250
          (      34.3331     68.5654      0.1497 ) (      43.4637     68.5646      0.1499 )
   15     1      29.4675     -4.7871    -24.1515          38.7627     -4.7871    -24.1515
          2     -29.8361     52.2097      2.8912         -29.8361     61.2889      2.8912
          3     -19.7512     17.0125     20.4787         -19.7512     17.0125     29.4961
          (      34.0520     67.4213      0.1755 ) (      43.1826     67.4162      0.1758 )
   16     1      29.4675     -4.7871     24.1515          38.7627     -4.7871     24.1515
          2     -29.8361     52.2097     -2.8912         -29.8361     61.2889     -2.8912
          3      19.7512    -17.0125     20.4787          19.7512    -17.0125     29.4961
          (      34.0520     67.4213      0.1755 ) (      43.1826     67.4162      0.1758 )
   17     1    4823.5498   -398.2309    340.9851        4832.8450   -398.2309    340.9851
          2    -238.0206   4955.9398   -343.4024        -238.0206   4965.0190   -343.4024
          3     383.1063   -280.8239   4997.5235         383.1063   -280.8239   5006.5408
          (    4925.6710   1071.4167      0.7299 ) (    4934.8016   1071.3120      0.7302 )
   18     1    4823.5498   -398.2309   -340.9851        4832.8450   -398.2309   -340.9851
          2    -238.0206   4955.9398    343.4024        -238.0206   4965.0190    343.4024
          3    -383.1063    280.8239   4997.5235        -383.1063    280.8239   5006.5408
          (    4925.6710   1071.4167      0.7299 ) (    4934.8016   1071.3120      0.7302 )
   19     1    4820.1264    399.9269    340.0273        4829.4216    399.9269    340.0273
          2     235.2925   4949.9489    346.3450         235.2925   4959.0281    346.3450
          3     383.8658    280.4234   5003.6235         383.8658    280.4234   5012.6408
          (    4924.5663   1072.5734      0.7321 ) (    4933.6969   1072.4662      0.7324 )
   20     1    4820.1264    399.9269   -340.0273        4829.4216    399.9269   -340.0273
          2     235.2925   4949.9489   -346.3450         235.2925   4959.0281   -346.3450
          3    -383.8658   -280.4234   5003.6235        -383.8658   -280.4234   5012.6408
          (    4924.5663   1072.5734      0.7321 ) (    4933.6969   1072.4662      0.7324 )
   21     1    4820.1264   -399.9269    340.0273        4829.4216   -399.9269    340.0273
          2    -235.2925   4949.9489   -346.3450        -235.2925   4959.0281   -346.3450
          3     383.8658   -280.4234   5003.6235         383.8658   -280.4234   5012.6408
          (    4924.5663   1072.5734      0.7321 ) (    4933.6969   1072.4662      0.7324 )
   22     1    4820.1264   -399.9269   -340.0273        4829.4216   -399.9269   -340.0273
          2    -235.2925   4949.9489    346.3450        -235.2925   4959.0281    346.3450
          3    -383.8658    280.4234   5003.6235        -383.8658    280.4234   5012.6408
          (    4924.5663   1072.5734      0.7321 ) (    4933.6969   1072.4662      0.7324 )
   23     1    4823.5498    398.2309    340.9851        4832.8450    398.2309    340.9851
          2     238.0206   4955.9398    343.4024         238.0206   4965.0190    343.4024
          3     383.1063    280.8239   4997.5235         383.1063    280.8239   5006.5408
          (    4925.6710   1071.4167      0.7299 ) (    4934.8016   1071.3120      0.7302 )
   24     1    4823.5498    398.2309   -340.9851        4832.8450    398.2309   -340.9851
          2     238.0206   4955.9398   -343.4024         238.0206   4965.0190   -343.4024
          3    -383.1063   -280.8239   4997.5235        -383.1063   -280.8239   5006.5408
          (    4925.6710   1071.4167      0.7299 ) (    4934.8016   1071.3120      0.7302 )
```

The susceptibility's mean is -191.1. For a cell of 355.0 Å³ that is -0.894×10⁻⁶ by volume, so the sample's own field adds −(8π/3) × (-0.894) = 7.49 ppm. Atom 1's tensor without that term has the diagonal 42.68, 24.44, 11.31, whose mean is 26.14. With the term, and averaged over like atoms, O1 has 33.64 ppm. Like atoms differ by at most 1.10 ppm before they are averaged.

| Site | σ₁₁ | σ₂₂ | σ₃₃ | Isotropic |
| --- | --- | --- | --- | --- |
| O1 | 10.4 | 27.7 | 62.8 | 33.6 |
| O2 | 9.5 | 38.0 | 77.5 | 41.7 |
| Po1 | 4527.3 | 4671.3 | 5599.2 | 4932.6 |

The coarser mesh makes the crystal repeat after at least 22.9 Å, with 48 k-points. On it r²SCAN-L's least direct gap is 3.01 eV. VASP's susceptibility, in 10⁻⁶ cm³ per mole of cells, and its tensors, in ppm, are:

```
Approximate magnetic susceptibility, vGv (10^-6 cm^3/mole)
     1       -197.125905          0.000000          0.000000
     2          0.000000       -190.611529          0.000000
     3          0.000000          0.000000       -191.454916

CSA tensor (J. Mason, Solid State Nucl. Magn. Reson. 2, 285 (1993))
  for chemical shielding  (including the isotropic core contribution)
  BDIR labels direction of applied magnetic field (i.e. B0)
  For BDIR==1, B0 along x-axis, etc.
  Induced field listed along cartesian directions for each BDIR
 ------------------------------------------------------------------------------------------
                 EXCLUDING G=0 CONTRIBUTION              INCLUDING G=0 CONTRIBUTION
 ------------------------------------------------------------------------------------------
  ion  BDIR            X           Y           Z                X           Y           Z
          (   iso_shield        span        skew ) (   iso_shield        span        skew )
 ------------------------------------------------------------------------------------------
    1     1      44.0942     11.2403     12.5061          53.3890     11.2403     12.5061
          2      13.2468     24.4754     12.4435          13.2468     33.4991     12.4435
          3      22.2159     -7.8075     11.1986          22.2159     -7.8075     20.3311
          (      26.5894     52.9140      0.3621 ) (      35.7398     52.9947      0.3671 )
    2     1      44.0942     11.2403    -12.5061          53.3890     11.2403    -12.5061
          2      13.2468     24.4754    -12.4435          13.2468     33.4991    -12.4435
          3     -22.2159      7.8075     11.1986         -22.2159      7.8075     20.3311
          (      26.5894     52.9140      0.3621 ) (      35.7398     52.9947      0.3671 )
    3     1      43.5739    -11.2891     13.1620          52.8688    -11.2891     13.1620
          2     -12.3651     24.9623    -13.7326         -12.3651     33.9860    -13.7326
          3      22.3421      7.2244     11.3830          22.3421      7.2244     20.5155
          (      26.6397     52.8285      0.3535 ) (      35.7901     52.9053      0.3586 )
    4     1      43.5739    -11.2891    -13.1620          52.8688    -11.2891    -13.1620
          2     -12.3651     24.9623     13.7326         -12.3651     33.9860     13.7326
          3     -22.3421     -7.2244     11.3830         -22.3421     -7.2244     20.5155
          (      26.6397     52.8285      0.3535 ) (      35.7901     52.9053      0.3586 )
    5     1      43.5739     11.2891     13.1620          52.8688     11.2891     13.1620
          2      12.3651     24.9623     13.7326          12.3651     33.9860     13.7326
          3      22.3421     -7.2244     11.3830          22.3421     -7.2244     20.5155
          (      26.6397     52.8285      0.3535 ) (      35.7901     52.9053      0.3586 )
    6     1      43.5739     11.2891    -13.1620          52.8688     11.2891    -13.1620
          2      12.3651     24.9623    -13.7326          12.3651     33.9860    -13.7326
          3     -22.3421      7.2244     11.3830         -22.3421      7.2244     20.5155
          (      26.6397     52.8285      0.3535 ) (      35.7901     52.9053      0.3586 )
    7     1      44.0942    -11.2403     12.5061          53.3890    -11.2403     12.5061
          2     -13.2468     24.4754    -12.4435         -13.2468     33.4991    -12.4435
          3      22.2159      7.8075     11.1986          22.2159      7.8075     20.3311
          (      26.5894     52.9140      0.3621 ) (      35.7398     52.9947      0.3671 )
    8     1      44.0942    -11.2403    -12.5061          53.3890    -11.2403    -12.5061
          2     -13.2468     24.4754     12.4435         -13.2468     33.4991     12.4435
          3     -22.2159     -7.8075     11.1986         -22.2159     -7.8075     20.3311
          (      26.5894     52.9140      0.3621 ) (      35.7398     52.9947      0.3671 )
    9     1      33.4526      4.3002    -24.7163          42.7475      4.3002    -24.7163
          2      29.2303     51.9690     -2.0816          29.2303     60.9927     -2.0816
          3     -19.4808    -17.2467     20.2904         -19.4808    -17.2467     29.4229
          (      35.2373     66.5487      0.1553 ) (      44.3877     66.4827      0.1564 )
   10     1      33.4526      4.3002     24.7163          42.7475      4.3002     24.7163
          2      29.2303     51.9690      2.0816          29.2303     60.9927      2.0816
          3      19.4808     17.2467     20.2904          19.4808     17.2467     29.4229
          (      35.2373     66.5487      0.1553 ) (      44.3877     66.4827      0.1564 )
   11     1      34.0608     -4.5200    -26.2559          43.3556     -4.5200    -26.2559
          2     -28.4715     52.6921      2.3246         -28.4715     61.7158      2.3246
          3     -19.0921     17.2211     19.8417         -19.0921     17.2211     28.9742
          (      35.5315     67.7327      0.1274 ) (      44.6819     67.6686      0.1284 )
   12     1      34.0608     -4.5200     26.2559          43.3556     -4.5200     26.2559
          2     -28.4715     52.6921     -2.3246         -28.4715     61.7158     -2.3246
          3      19.0921    -17.2211     19.8417          19.0921    -17.2211     28.9742
          (      35.5315     67.7327      0.1274 ) (      44.6819     67.6686      0.1284 )
   13     1      34.0608      4.5200    -26.2559          43.3556      4.5200    -26.2559
          2      28.4715     52.6921     -2.3246          28.4715     61.7158     -2.3246
          3     -19.0921    -17.2211     19.8417         -19.0921    -17.2211     28.9742
          (      35.5315     67.7327      0.1274 ) (      44.6819     67.6686      0.1284 )
   14     1      34.0608      4.5200     26.2559          43.3556      4.5200     26.2559
          2      28.4715     52.6921      2.3246          28.4715     61.7158      2.3246
          3      19.0921     17.2211     19.8417          19.0921     17.2211     28.9742
          (      35.5315     67.7327      0.1274 ) (      44.6819     67.6686      0.1284 )
   15     1      33.4526     -4.3002    -24.7163          42.7475     -4.3002    -24.7163
          2     -29.2303     51.9690      2.0816         -29.2303     60.9927      2.0816
          3     -19.4808     17.2467     20.2904         -19.4808     17.2467     29.4229
          (      35.2373     66.5487      0.1553 ) (      44.3877     66.4827      0.1564 )
   16     1      33.4526     -4.3002     24.7163          42.7475     -4.3002     24.7163
          2     -29.2303     51.9690     -2.0816         -29.2303     60.9927     -2.0816
          3      19.4808    -17.2467     20.2904          19.4808    -17.2467     29.4229
          (      35.2373     66.5487      0.1553 ) (      44.3877     66.4827      0.1564 )
   17     1    4824.1280   -398.4205    345.2142        4833.4228   -398.4205    345.2142
          2    -233.8465   4956.1778   -352.8773        -233.8465   4965.2015   -352.8773
          3     382.1422   -281.2189   4997.9585         382.1422   -281.2189   5007.0910
          (    4926.0881   1073.7028      0.7410 ) (    4935.2384   1073.6057      0.7413 )
   18     1    4824.1280   -398.4205   -345.2142        4833.4228   -398.4205   -345.2142
          2    -233.8465   4956.1778    352.8773        -233.8465   4965.2015    352.8773
          3    -382.1422    281.2189   4997.9585        -382.1422    281.2189   5007.0910
          (    4926.0881   1073.7028      0.7410 ) (    4935.2384   1073.6057      0.7413 )
   19     1    4820.4228    400.2221    344.3796        4829.7176    400.2221    344.3796
          2     230.9572   4950.1296    355.9778         230.9572   4959.1533    355.9778
          3     382.9878    280.7293   5004.0556         382.9878    280.7293   5013.1881
          (    4924.8693   1075.0225      0.7433 ) (    4934.0196   1074.9254      0.7435 )
   20     1    4820.4228    400.2221   -344.3796        4829.7176    400.2221   -344.3796
          2     230.9572   4950.1296   -355.9778         230.9572   4959.1533   -355.9778
          3    -382.9878   -280.7293   5004.0556        -382.9878   -280.7293   5013.1881
          (    4924.8693   1075.0225      0.7433 ) (    4934.0196   1074.9254      0.7435 )
   21     1    4820.4228   -400.2221    344.3796        4829.7176   -400.2221    344.3796
          2    -230.9572   4950.1296   -355.9778        -230.9572   4959.1533   -355.9778
          3     382.9878   -280.7293   5004.0556         382.9878   -280.7293   5013.1881
          (    4924.8693   1075.0225      0.7433 ) (    4934.0196   1074.9254      0.7435 )
   22     1    4820.4228   -400.2221   -344.3796        4829.7176   -400.2221   -344.3796
          2    -230.9572   4950.1296    355.9778        -230.9572   4959.1533    355.9778
          3    -382.9878    280.7293   5004.0556        -382.9878    280.7293   5013.1881
          (    4924.8693   1075.0225      0.7433 ) (    4934.0196   1074.9254      0.7435 )
   23     1    4824.1280    398.4205    345.2142        4833.4228    398.4205    345.2142
          2     233.8465   4956.1778    352.8773         233.8465   4965.2015    352.8773
          3     382.1422    281.2189   4997.9585         382.1422    281.2189   5007.0910
          (    4926.0881   1073.7028      0.7410 ) (    4935.2384   1073.6057      0.7413 )
   24     1    4824.1280    398.4205   -345.2142        4833.4228    398.4205   -345.2142
          2     233.8465   4956.1778   -352.8773         233.8465   4965.2015   -352.8773
          3    -382.1422   -281.2189   4997.9585        -382.1422   -281.2189   5007.0910
          (    4926.0881   1073.7028      0.7410 ) (    4935.2384   1073.6057      0.7413 )
```

The susceptibility's mean is -193.1. For a cell of 355.0 Å³ that is -0.903×10⁻⁶ by volume, so the sample's own field adds −(8π/3) × (-0.903) = 7.57 ppm. Atom 1's tensor without that term has the diagonal 44.09, 24.48, 11.20, whose mean is 26.59. With the term, and averaged over like atoms, O1 has 34.18 ppm. Like atoms differ by at most 1.22 ppm before they are averaged.

| Site | σ₁₁ | σ₂₂ | σ₃₃ | Isotropic |
| --- | --- | --- | --- | --- |
| O1 | 10.9 | 27.8 | 63.9 | 34.2 |
| O2 | 11.0 | 39.8 | 78.1 | 42.9 |
| Po1 | 4528.8 | 4667.2 | 5603.1 | 4933.0 |

| Site | Atoms | Isotropic shielding (ppm) | Span (ppm) | Skew |
| --- | --- | --- | --- | --- |
| O1 | 8 | 33.6 ± 0.5 | 52.4 ± 0.6 | +0.34 |
| O2 | 8 | 41.7 ± 1.3 | 68.0 ± 0.9 | +0.16 |
| Po1 | 8 | 4932.6 ± 0.4 | 1071.9 ± 2.4 | +0.73 |

## Pt3O4, a competing phase

It has no shieldings, since it has next to no gap in r²SCAN.

## Pt, a competing phase

It has no shieldings, since it has next to no gap in r²SCAN.

## Shifts

O's mean shielding in PoO2 is 37.7 ppm, so O1 has a shift of 37.7 − (169.1) = -131.4 ppm. The others follow in the same way.

| Element | Reference | Its mean shielding (ppm) |
| --- | --- | --- |
| O | PoO2 | 37.7 |
| Po | PoO2 | 4932.6 |

| Phase | Site | Reference | Shift (ppm) |
| --- | --- | --- | --- |
| S1 | O1 | PoO2 | -131.4 ± 2.0 |
| S1 | O2 | PoO2 | -116.5 ± 1.0 |
| PoO2 | O1 | PoO2 | +4.0 ± 0.4 |
| PoO2 | O2 | PoO2 | -4.0 ± 0.4 |
| S1 | Po1 | PoO2 | +1833.9 ± 30.6 |

## Pictures

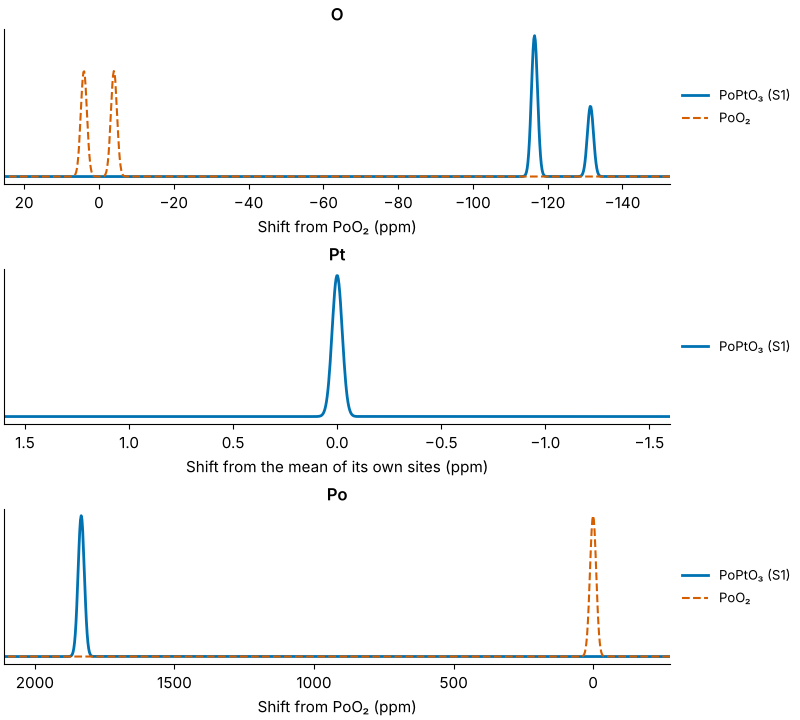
The isotropic NMR lines of PoPtO3 (S1) and of its competing phases, as fast spinning would leave them, in r²SCAN-L. Areas follow the numbers of atoms. The widths are only for drawing, and quadrupolar shifts and broadening are left out.

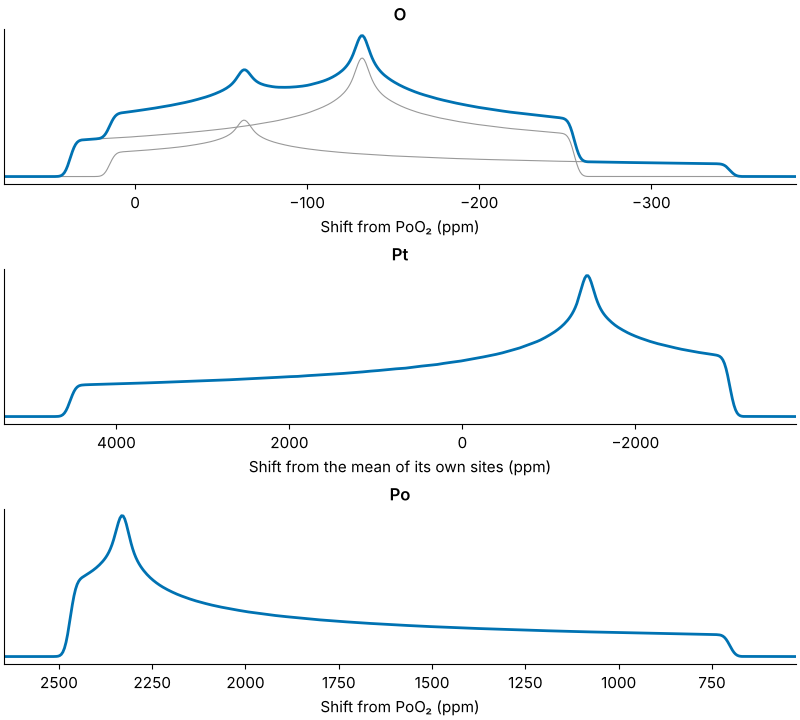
The lines of a powder of PoPtO3 (S1) at rest, from the shieldings' anisotropy alone. Thick lines are the sums, and thin ones single sites. Quadrupolar and dipolar broadening are left out.

## Wall times

Each is the whole time from the start to the converged result. Like runs can differ several times over from one machine to another.

```
VASP, r²SCAN-L, NMR shieldings, PoPtO3 (S1), 20 atoms, 600 eV, 90 k-points: 297.2 min on 16 virtual CPU cores (Intel(R) Xeon(R) Processor @ 2.80GHz)
VASP, r²SCAN-L, NMR shieldings, PoPtO3 (S1), 20 atoms, 600 eV, 30 k-points: 71.2 min on 16 virtual CPU cores (Intel(R) Xeon(R) Processor @ 2.80GHz)
VASP, r²SCAN-L, NMR shieldings, PoO2, 24 atoms, 600 eV, 108 k-points: 115.2 min on 16 virtual CPU cores (AMD EPYC)
VASP, r²SCAN-L, NMR shieldings, PoO2, 24 atoms, 600 eV, 48 k-points: 58.2 min on 16 virtual CPU cores (Intel(R) Xeon(R) Processor)
```
